# The orderings of SrLi2ThO4 on framework F2

The nominal charges in SrLi2ThO4 are Sr +2, Li +1, Th +4 and O -2. This lists ways in which its elements can be arranged on one framework, each relaxed, atoms and cell together. These energies come from the open learned potential PET-OMat (pet-omat-s v1.0.0), an open potential that learned PBE, not from DFT, and are for static structures at zero pressure.

Framework F2 was taken from state S7. In its cell of 64 atoms, Sr and Th share sites, which gives 12870 arrangements. With the shared sites taken as alike it has space group Pnma, and 32 symmetry operations map the cell on itself. Symmetry leaves 439 distinct ones, and all were relaxed.

The mean cell, in Å and degrees: a 9.138, b 9.159, c 13.130, α 75.7, β 104.4, γ 73.2
Its other atoms, in fractional coordinates:
Li 0.510 0.243 0.932
Li 0.701 0.299 0.568
Li 0.425 0.326 0.433
Li 0.117 0.883 0.067
Li 0.260 0.995 0.931
Li 0.456 0.053 0.568
Li 0.176 0.077 0.432
Li 0.865 0.633 0.068
Li 0.005 0.740 0.932
Li 0.203 0.799 0.568
Li 0.925 0.825 0.432
Li 0.617 0.383 0.068
Li 0.760 0.493 0.932
Li 0.950 0.547 0.567
Li 0.673 0.574 0.433
Li 0.367 0.134 0.067
O 0.264 0.733 0.028
O 0.512 0.486 0.528
O 0.358 0.392 0.970
O 0.611 0.133 0.477
O 0.577 0.423 0.194
O 0.544 0.205 0.803
O 0.259 0.489 0.304
O 0.365 0.633 0.697
O 0.014 0.486 0.027
O 0.263 0.236 0.530
O 0.108 0.141 0.970
O 0.361 0.886 0.471
O 0.332 0.169 0.196
O 0.294 0.958 0.802
O 0.013 0.241 0.304
O 0.116 0.383 0.697
O 0.763 0.235 0.027
O 0.014 0.984 0.534
O 0.856 0.893 0.970
O 0.113 0.637 0.470
O 0.082 0.917 0.196
O 0.040 0.708 0.802
O 0.760 0.987 0.304
O 0.867 0.132 0.697
O 0.514 0.985 0.026
O 0.766 0.739 0.531
O 0.609 0.644 0.969
O 0.866 0.390 0.475
O 0.830 0.668 0.196
O 0.794 0.454 0.803
O 0.510 0.739 0.304
O 0.619 0.886 0.698
The shared sites:
1 0.286 0.713 0.360
2 0.338 0.413 0.639
3 0.300 0.448 0.139
4 0.824 0.177 0.861
5 0.036 0.463 0.360
6 0.089 0.163 0.638
7 0.051 0.199 0.140
8 0.574 0.927 0.861
9 0.786 0.214 0.359
10 0.838 0.912 0.639
11 0.802 0.948 0.141
12 0.322 0.678 0.860
13 0.537 0.964 0.360
14 0.588 0.662 0.640
15 0.551 0.699 0.140
16 0.074 0.426 0.860

Each line gives the elements on the shared sites in that order, the space group before relaxing if it isn't P1, the number of arrangements that symmetry makes the same as this one, the relaxed volume in Å³/atom, and the energy in meV per atom above the lowest state of SrLi2ThO4 that the search found. These are the 100 lowest of the 439, in no order.

Sr Th Th Sr Th Sr Sr Sr Sr Sr Th Sr Th Th Th Th, ×32, 14.93, +25.0
Sr Th Th Th Sr Th Sr Sr Th Th Th Th Sr Sr Sr Sr, ×32, 14.94, +21.8
Th Sr Sr Th Th Sr Th Th Th Sr Sr Sr Sr Th Sr Th, ×32, 14.89, +20.5
Sr Th Sr Sr Th Th Th Sr Sr Sr Th Sr Sr Th Th Th, ×32, 14.90, +18.8
Th Sr Sr Sr Th Th Th Th Th Sr Sr Sr Sr Sr Th Th, ×32, 14.83, +24.3
Sr Th Th Th Th Sr Th Sr Sr Th Sr Th Th Sr Sr Sr, ×32, 14.84, +18.4
Sr Th Th Sr Sr Th Sr Sr Sr Sr Th Th Th Th Th Sr, ×32, 14.90, +23.9
Th Sr Sr Sr Sr Th Th Th Sr Th Th Th Sr Sr Sr Th, Cm, ×16, 14.95, +24.5
Th Th Th Th Th Sr Sr Th Th Th Sr Sr Sr Sr Sr Sr, ×32, 14.88, +17.8
Sr Th Th Th Th Sr Sr Sr Th Th Th Sr Sr Sr Sr Th, Cm, ×16, 14.93, +25.1
Th Sr Sr Th Sr Th Th Th Th Sr Sr Th Sr Th Sr Sr, ×32, 14.84, +17.9
Sr Th Th Sr Sr Th Th Th Th Sr Sr Sr Sr Sr Th Th, ×32, 14.91, +24.7
Th Sr Th Th Sr Th Sr Th Th Sr Sr Sr Sr Th Sr Th, ×32, 14.87, +21.2
Sr Th Th Sr Th Sr Sr Sr Sr Sr Th Th Th Th Sr Th, ×32, 14.91, +22.0
Sr Sr Th Th Th Th Sr Sr Sr Sr Sr Th Th Th Th Sr, ×32, 14.91, +20.6
Th Sr Sr Sr Sr Th Th Th Th Sr Th Sr Sr Th Th Sr, ×32, 14.90, +24.4
Th Sr Th Th Sr Sr Sr Th Th Sr Th Sr Sr Th Sr Th, ×32, 14.85, +21.8
Sr Th Th Sr Th Sr Sr Th Sr Th Th Th Sr Sr Sr Th, ×32, 14.88, +23.5
Sr Sr Th Sr Sr Th Sr Sr Th Sr Th Sr Th Th Th Th, ×32, 14.92, +24.5
Sr Th Th Th Th Sr Sr Sr Th Th Sr Th Th Sr Sr Sr, ×32, 14.83, +25.1
Th Sr Sr Sr Sr Th Th Th Sr Th Sr Sr Th Th Th Sr, ×32, 14.94, +22.7
Th Th Th Th Sr Th Sr Sr Sr Th Sr Sr Th Sr Th Sr, ×32, 14.93, +21.4
Th Th Sr Sr Sr Sr Sr Sr Sr Th Th Th Th Sr Th Th, ×32, 14.95, +21.1
Th Sr Th Sr Sr Th Sr Th Sr Th Sr Sr Th Sr Th Th, ×32, 14.95, +24.4
Th Sr Sr Sr Th Sr Th Th Sr Th Sr Th Th Sr Sr Th, ×32, 14.92, +17.6
Th Sr Sr Th Sr Th Th Th Th Sr Sr Sr Sr Th Th Sr, ×32, 14.86, +18.7
Sr Th Th Th Sr Sr Sr Sr Th Sr Sr Sr Th Th Th Th, ×32, 14.99, +22.4
Th Th Th Th Sr Th Sr Sr Sr Th Th Sr Sr Sr Th Sr, ×32, 14.89, +17.9
Th Th Th Th Sr Sr Sr Th Th Sr Sr Sr Sr Sr Th Th, ×32, 14.89, +22.5
Th Th Sr Sr Sr Sr Sr Sr Th Sr Th Th Th Th Sr Th, ×32, 14.95, +24.4
Th Sr Sr Th Sr Th Sr Sr Th Sr Sr Th Th Th Th Sr, ×32, 14.86, +19.0
Sr Sr Th Sr Sr Sr Sr Th Th Th Th Sr Th Th Sr Th, ×16, 15.00, +23.1
Th Th Sr Sr Sr Sr Sr Th Th Th Th Th Sr Sr Sr Th, ×32, 14.95, +19.2
Sr Th Sr Th Sr Th Th Sr Th Sr Sr Sr Sr Th Th Th, ×32, 14.92, +21.7
Th Th Sr Th Th Sr Th Sr Sr Th Th Th Sr Sr Sr Sr, ×32, 14.92, +21.8
Th Th Th Sr Sr Sr Sr Th Sr Th Sr Sr Th Sr Th Th, ×32, 14.91, +23.8
Sr Sr Th Th Th Sr Sr Th Th Sr Th Th Sr Th Sr Sr, ×32, 14.90, +25.4
Sr Th Sr Th Th Sr Th Th Th Sr Sr Th Sr Th Sr Sr, ×32, 14.94, +21.8
Sr Sr Sr Th Th Th Th Sr Sr Sr Sr Th Th Th Th Sr, P21, ×8, 14.96, +11.8
Th Sr Th Sr Th Th Sr Th Sr Sr Sr Th Th Th Sr Sr, ×32, 14.90, +23.8
Th Sr Sr Th Th Sr Sr Th Th Th Sr Sr Sr Sr Th Th, ×16, 14.89, +23.1
Th Sr Th Th Sr Th Sr Sr Sr Sr Sr Sr Th Th Th Th, ×32, 14.95, +20.9
Sr Sr Th Sr Th Sr Sr Th Sr Th Th Th Th Th Sr Sr, ×32, 14.91, +23.4
Th Sr Sr Th Sr Th Sr Sr Th Sr Th Th Sr Th Sr Th, ×32, 14.96, +18.6
Th Sr Th Sr Th Th Th Th Sr Th Th Sr Sr Sr Sr Sr, ×32, 14.97, +24.0
Th Sr Sr Th Sr Th Th Sr Sr Sr Sr Th Th Th Th Sr, ×32, 14.87, +14.1
Th Sr Sr Th Th Sr Sr Th Th Sr Sr Th Th Sr Sr Th, Pmc21, ×2, 14.78, +14.6
Th Sr Sr Th Sr Th Th Th Sr Th Sr Th Sr Sr Th Sr, ×32, 14.90, +24.0
Sr Th Th Sr Sr Th Sr Th Th Sr Th Th Sr Th Sr Sr, ×32, 14.92, +24.0
Th Sr Sr Th Th Sr Sr Sr Th Sr Sr Th Th Sr Th Th, ×32, 14.87, +20.3
Sr Th Th Th Th Sr Sr Th Th Sr Sr Sr Sr Th Sr Th, ×32, 14.96, +24.7
Th Th Sr Th Th Sr Sr Sr Th Th Th Th Sr Sr Sr Sr, ×32, 14.86, +22.5
Th Th Th Th Th Sr Sr Sr Sr Th Th Sr Sr Sr Sr Th, ×32, 14.91, +20.8
Th Th Sr Sr Sr Sr Th Th Sr Th Sr Th Th Sr Th Sr, Cm, ×16, 14.90, +24.2
Sr Th Sr Th Sr Sr Th Sr Th Sr Sr Th Th Th Th Sr, ×32, 14.96, +17.4
Th Th Sr Th Sr Sr Th Th Th Sr Sr Th Sr Sr Th Sr, ×32, 14.86, +20.6
Sr Th Th Th Sr Th Sr Sr Th Sr Th Sr Sr Th Th Sr, ×32, 14.91, +18.5
Sr Th Sr Th Th Sr Th Sr Sr Th Sr Th Th Sr Th Sr, P21/c, ×4, 14.85, +16.7
Sr Th Sr Th Th Sr Th Sr Th Sr Th Th Sr Th Sr Sr, ×32, 14.95, +20.8
Sr Th Th Sr Sr Sr Sr Th Th Sr Sr Sr Th Th Th Th, ×32, 14.96, +24.7
Th Th Sr Th Sr Th Th Sr Sr Th Sr Sr Sr Sr Th Th, ×32, 14.92, +23.6
Th Sr Th Th Th Sr Sr Th Sr Th Th Th Sr Sr Sr Sr, ×32, 14.89, +21.0
Th Th Sr Th Sr Th Sr Sr Th Sr Th Th Sr Th Sr Sr, ×32, 14.86, +25.5
Th Th Th Th Sr Th Sr Th Sr Th Sr Sr Sr Sr Th Sr, ×32, 14.96, +25.1
Th Sr Sr Sr Sr Th Th Sr Th Sr Th Th Th Th Sr Sr, ×32, 14.91, +23.8
Sr Th Th Th Th Sr Sr Th Th Th Sr Sr Sr Sr Th Sr, ×32, 14.94, +22.3
Th Th Sr Th Sr Sr Sr Sr Th Th Th Sr Sr Sr Th Th, ×16, 14.86, +21.0
Th Sr Sr Sr Sr Th Th Th Sr Sr Sr Th Th Th Th Sr, Cm, ×16, 14.92, +16.9
Sr Th Th Sr Sr Sr Th Th Th Th Th Sr Sr Sr Sr Th, ×32, 14.86, +24.7
Th Sr Th Th Th Th Sr Sr Sr Sr Th Sr Sr Th Sr Th, ×16, 14.89, +22.1
Th Th Sr Th Sr Th Sr Sr Th Th Sr Sr Sr Sr Th Th, ×32, 14.90, +24.3
Th Sr Th Sr Sr Th Th Th Sr Th Sr Sr Th Sr Th Sr, ×32, 14.98, +24.1
Sr Sr Sr Th Sr Th Th Th Th Sr Sr Th Sr Th Th Sr, ×32, 14.88, +24.0
Th Sr Th Sr Sr Th Th Th Sr Th Th Sr Sr Sr Sr Th, ×32, 14.89, +22.5
Sr Th Sr Sr Sr Sr Th Th Th Sr Sr Th Th Th Th Sr, ×32, 14.96, +23.6
Th Sr Th Th Th Th Sr Th Sr Th Sr Sr Sr Sr Th Sr, P-1, ×16, 14.99, +23.2
Th Sr Sr Sr Th Sr Sr Th Th Sr Sr Th Th Th Sr Th, ×32, 14.87, +25.2
Sr Th Th Th Th Sr Sr Sr Sr Th Th Sr Sr Sr Th Th, ×32, 14.90, +23.5
Th Sr Sr Th Sr Th Th Sr Sr Th Sr Th Th Sr Th Sr, ×16, 14.88, +14.9
Sr Th Sr Th Th Sr Th Sr Sr Th Th Sr Sr Th Th Sr, ×32, 14.91, +24.1
Th Th Th Th Sr Sr Sr Sr Th Sr Sr Th Th Sr Sr Th, ×32, 14.92, +25.0
Th Sr Sr Th Th Sr Sr Sr Th Th Sr Th Th Sr Sr Th, ×32, 14.85, +23.0
Sr Th Th Th Sr Th Sr Sr Sr Th Th Th Sr Sr Th Sr, ×32, 14.86, +25.3
Th Th Sr Th Th Sr Sr Sr Sr Th Th Th Sr Sr Sr Th, ×32, 14.93, +24.4
Sr Sr Th Sr Th Th Sr Th Sr Sr Th Sr Sr Th Th Th, ×32, 14.85, +20.9
Sr Sr Sr Sr Th Th Th Th Sr Sr Sr Sr Th Th Th Th, P21/c, ×4, 14.86, +10.3
Sr Th Sr Sr Sr Th Th Sr Sr Sr Sr Th Th Th Th Th, ×32, 14.93, +22.0
Th Sr Th Sr Sr Th Th Th Th Sr Sr Th Th Sr Sr Sr, ×32, 14.97, +24.7
Sr Sr Th Th Th Th Th Th Sr Th Sr Sr Sr Th Sr Sr, ×32, 14.97, +24.1
Sr Th Th Sr Sr Th Th Sr Sr Sr Th Th Th Th Sr Sr, ×16, 14.87, +16.4
Th Th Sr Sr Th Th Sr Sr Sr Th Th Sr Sr Sr Th Th, ×32, 14.96, +25.5
Th Sr Sr Sr Sr Th Sr Sr Sr Sr Th Th Th Th Th Th, ×32, 14.96, +24.2
Th Sr Th Th Th Th Sr Th Th Sr Sr Th Sr Sr Sr Sr, ×32, 14.89, +20.1
Th Th Sr Sr Sr Th Th Sr Th Sr Th Sr Sr Sr Th Th, ×32, 14.93, +23.5
Sr Th Th Th Th Sr Th Th Th Sr Sr Sr Sr Th Sr Sr, ×16, 14.99, +23.2
Th Sr Th Sr Th Sr Sr Th Sr Th Th Th Th Sr Sr Sr, ×32, 14.93, +25.5
Sr Sr Sr Th Th Th Th Th Sr Sr Sr Th Sr Th Th Sr, ×32, 14.88, +24.5
Th Sr Sr Th Sr Th Th Sr Sr Th Sr Sr Th Th Th Sr, ×32, 14.91, +23.8
Th Sr Sr Th Sr Th Sr Sr Sr Sr Sr Th Th Th Th Th, ×32, 14.91, +21.6
Th Sr Sr Th Sr Th Sr Sr Th Th Th Th Sr Sr Sr Th, ×32, 14.93, +21.9

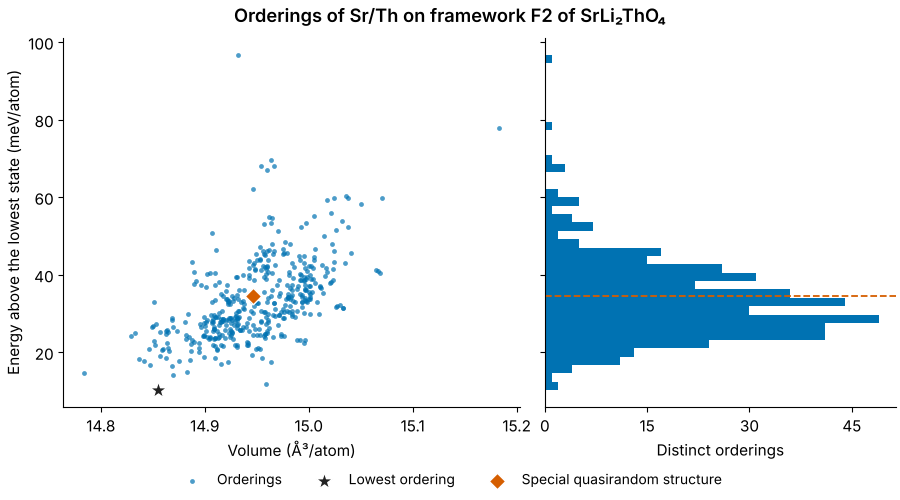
The 439 distinct orderings of Sr/Th in the 64-atom cell of framework F2 lie from +10.3 to +96.8 meV/atom once relaxed. The special quasirandom structure lies at +34.4. The mean over all arrangements is +33.0.
